# The statistical mechanics of Sm4Au3Br11

The nominal charges in Sm4Au3Br11 are Sm +2, Au +1 and Br -1. This works out the orderings within each of its polymorphs, which polymorph is lowest at each temperature, and whether it would split into other compounds. These energies come from a learned interatomic potential, not from DFT, and are for static structures at zero pressure. Heights are in meV per atom above the lowest state that the search found. A structure is given by its space group, its conventional cell in Å and degrees, and one atom of each site, with its Wyckoff position and fractional coordinates. Wave vectors and meshes refer to the primitive cell that was calculated, which isn't always the one printed. An atom's neighbours are those within 1.2 times the distance of its nearest, with each distance scaled by the two atoms' covalent radii, and any within the sum of those radii.

## Exchanges

The energy in eV to exchange two atoms and relax, from the cheapest to the dearest exchange tried:
In S1, in a cell of 36 atoms: Sm with Au, 1.25 to 3.42.
In S2, in a cell of 36 atoms: Sm with Au, 1.18 to 3.28.
In S3, in a cell of 36 atoms: Sm with Au, 1.10 to 3.48.
In S4, in a cell of 36 atoms: Sm with Au, 1.20 to 3.09.
In S5, in a cell of 36 atoms: Sm with Au, 1.36 to 3.11.
In S6, in a cell of 36 atoms: Sm with Au, 1.16 to 3.34.
In S7, in a cell of 36 atoms: Sm with Au, 0.89 to 3.09.
In S8, in a cell of 36 atoms: Sm with Au, 0.62 to 2.84.
In S9, in a cell of 36 atoms: Sm with Au, 0.77 to 2.76.
In S10, in a cell of 36 atoms: Sm with Au, 1.01 to 2.96.
In S11, in a cell of 36 atoms: Sm with Au, 0.63 to 3.04.
In S12, in a cell of 36 atoms: Sm with Au, 0.77 to 3.95.

## Competing phases

54 phases of these elements were relaxed in the same potential. They are known or predicted structures, some with an element swapped. The lowest mixture of them with the composition Sm4Au3Br11, by shares of the atoms, with formation energies in eV per atom:
0.4444 of SmBr3 (Cmcm), -2.1602
0.1667 of Au (Fm-3m), 0.0000
0.3889 of Sm2Br5 (P21/m), -2.2013
The mixture's formation energy is -1.8162 and that of the lowest state of Sm4Au3Br11 is -1.6643 eV per atom, so the crystal lies 151.9 meV/atom above the mixture at 0 K, without zero-point energy. At 0 K in this potential, Sm4Au3Br11 is unstable against decomposition into SmBr3, Au and Sm2Br5. A competing phase that the list lacks would raise that height.

Other phases, with the space group that each started in, its formation energy in eV per atom and its height in meV per atom above that mixture's plane:
SmBr3 (P63/m) -2.153, +7
Au (P63/mmc) 0.009, +8
Au (Cmcm) 0.009, +8
SmBr3 (C2/m) -2.118, +42
SmBr2 (P63/mmc) -2.161, +95
Sm5Br8 (C2/m) -2.029, +286
Sm2Br3 (C2/m) -1.966, +367
SmBr4 (P-1) -1.690, +412
AuBr (P42/ncm) -0.037, +899
AuBr (I41/amd) -0.024, +913
SmBr (R-3m) -1.500, +948
SmBr (P-3m1) -1.497, +951
AuBr2 (P-1) -0.077, +1172
AuBr2 (C2/m) -0.019, +1229
AuBr3 (P21/c) -0.108, +1296
AuBr3 (P21/c) -0.103, +1301
AuBr5 (P-1) -0.023, +1537
Br2 (Cmce) 0.000, +1872
Br2 (Fddd) 0.056, +1928
Br2 (Immm) 0.234, +2107
Br2 (Pm-3m) 0.758, +2630
Sm (P63/mmc) 0.000, +3023
Sm (R-3m) 0.000, +3024
Sm (P63/mmc) 0.000, +3024
Sm (Fm-3m) 0.004, +3028

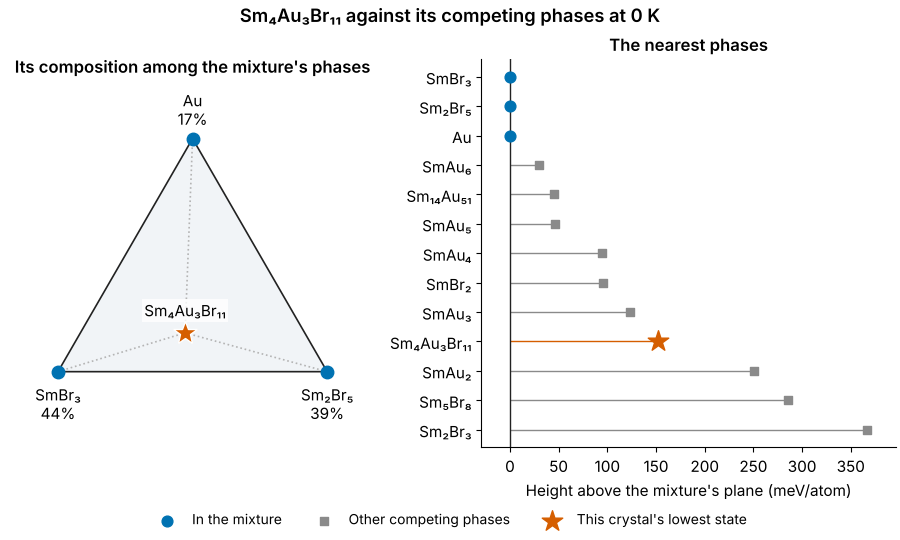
At 0 K the lowest state of Sm4Au3Br11 lies 151.9 meV/atom above the lowest mixture of the competing phases that were tried, which by shares of the atoms is 44% SmBr3, 39% Sm2Br5 and 17% Au. On the right, the lowest form of each nearby phase is set against a plane through the mixture's energies.

## The polymorphs against temperature

A polymorph is one ordered structure, or one framework with all its orderings, and states of nearly the same structure count as one. Its free energy is its static energy, with the free energy of its own orderings if it has any, plus harmonic vibrations, which for a framework are interpolated between those of up to three orderings. The symmetry copies of a framework's lowest ordering don't count as entropy in it. Polymorphs don't mix: at each temperature the crystal takes the one of lowest free energy. The harmonic estimate flatters floppy frameworks, above all when hot, and knows nothing of melting. Orderings are worked out for only a few frameworks at most, so any other polymorph has no entropy of mixing, and its free energy is an upper bound.

The polymorphs in order of free energy at 300 K, with the space group (at a tolerance of its own, so it can differ from the other tables') and the volume in Å³/atom of the lowest state, and the energy in meV per atom above the products: static, and then the free energy at 100, 300, 600 and 900 K:
S1, P1, 28.84: +151.9; +152.3, +151.3, +149.9, +148.5
S2, P-1, 29.27: +152.1; +152.5, +151.4, +149.8, +148.2
S3, P-1, 28.82: +156.0; +156.5, +155.7, +154.4, +153.2
S4, P-1, 29.17: +156.0; +156.6, +156.1, +155.2, +154.4
S5, P-1, 28.46: +156.4; +157.1, +156.6, +155.8, +155.0
S6, P-1, 28.84: +157.6; +157.9, +156.9, +155.3, +153.8
S7, P-1, 28.03: +159.2; +159.6, +158.6, +157.2, +155.8
S8, P1, 28.30: +161.3; +161.2, +159.3, +156.4, +153.6
S9, P-1, 28.65: +162.6; +162.4, +160.5, +157.5, +154.6
S14, P-1, 28.79: +165.4; +164.9, +161.9, +157.6, +153.3
S10, P1, 28.84: +163.0; +163.2, +162.0, +160.2, +158.4
S11, P-1, 28.97: +163.3; +163.5, +162.3, +160.4, +158.6
S12, P1, 29.03: +164.3; +164.3, +162.3, +159.4, +156.4
S18, P-1, 28.30: +166.4; +165.8, +162.7, +158.1, +153.5
S19, P1, 28.86: +166.3; +165.8, +163.0, +158.7, +154.4 (its lowest state is S17)
S55, P1, 29.58: +172.6; +171.3, +167.3, +161.1, +154.9
S161, P1, 30.08: +180.9; +178.6, +172.7, +163.7, +154.8 (soft modes, so its free energy is rough)
S160, P1, 29.46: +180.8; +179.6, +175.5, +169.3, +163.1

Would Sm4Au3Br11 split into other compounds? At each temperature in K, its lowest polymorph, that polymorph's free energy in meV per atom above the products', so that it splits where this is positive, and the reaction:
0 (static): S1, +151.9; Sm4Au3Br11 → 2 SmBr3 + 3 Au + Sm2Br5
100: S1, +152.3; Sm4Au3Br11 → 2 SmBr3 + 3 Au + Sm2Br5
200: S1, +151.8; Sm4Au3Br11 → 2 SmBr3 + 3 Au + Sm2Br5
300: S1, +151.3; Sm4Au3Br11 → 2 SmBr3 + 3 Au + Sm2Br5
450: S2, +150.6; Sm4Au3Br11 → 2 SmBr3 + 3 Au + Sm2Br5
600: S2, +149.8; Sm4Au3Br11 → 2 SmBr3 + 3 Au + Sm2Br5
750: S2, +149.0; Sm4Au3Br11 → 2 SmBr3 + 3 Au + Sm2Br5
900: S2, +148.2; Sm4Au3Br11 → 2 SmBr3 + 3 Au + Sm2Br5

In this potential, at 100, 200, 300, 450, 600, 750 and 900 K Sm4Au3Br11 is unstable, and would split into Au, Sm2Br5 and SmBr3. The products are the lowest mixture of the competing phases at each temperature, as ordered harmonic solids or ideal gases at 1 bar. There are no liquids, so a temperature at which a gas appears is rough. They form no solid solutions, which flatters a hot crystal. Nothing here says how fast it would split. Among the products at 0 K, Sm2Br5 came from a known structure with an element swapped. That form of Sm2Br5 had over 1% of imaginary modes in a small supercell.

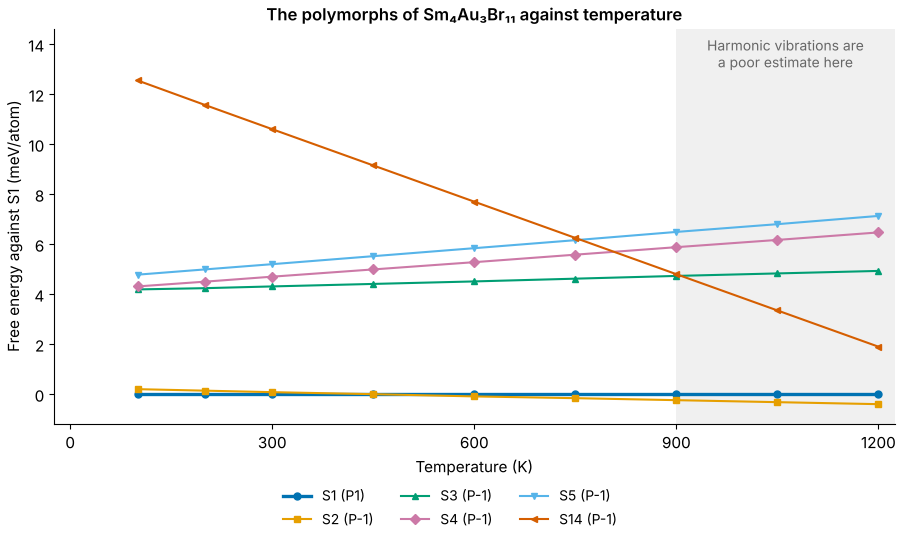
The free energies of the 6 polymorphs that come nearest to the lowest at some temperature up to 900 K, each with harmonic vibrations and any orderings of its own. The lowest is S1 from 100 to 300 K and S2 from 450 to 900 K. The next is S2 at 300 K, 0.1 meV/atom higher, and S1 at 900 K, 0.2 meV/atom higher.

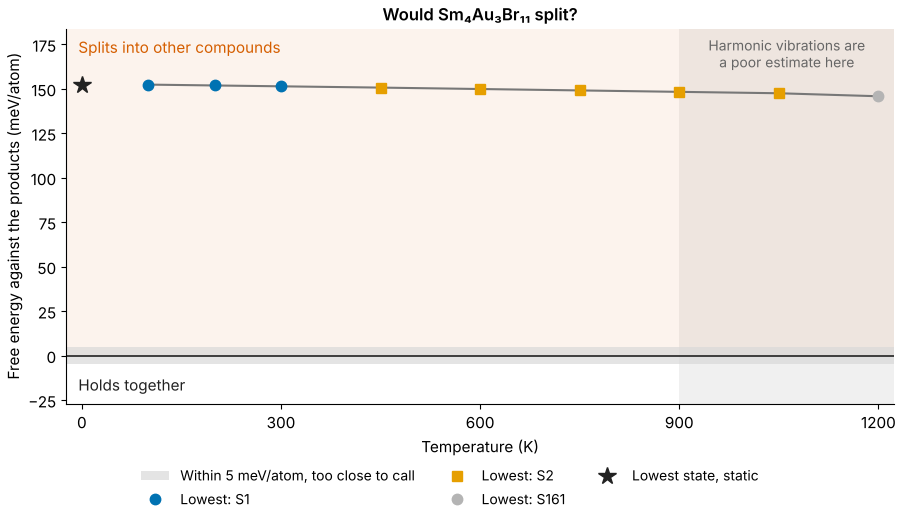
The free energy of the lowest polymorph against the lowest products at each temperature, in the learned potential with harmonic vibrations on both sides. It lies at +151.3 meV/atom at 300 K and +148.2 at 900 K. The products are Au, Sm2Br5 and SmBr3 at 300 K, and the same at 900 K. They form no solid solutions, and nothing is allowed to melt.
